# Powder patterns and thermal motion: CaSm5Po4P3, polymorph S192

DFT here is VASP in r²SCAN+rVV10.

The nominal charges in CaSm5Po4P3 are Ca +2, Sm +3, Po -2 and P -3.

The potential here is PET-MAD (pet-mad-s v1.6.0), an open one that learned r²SCAN and covers these elements. It has no spin–orbit coupling, and no bar covers that. Po is given a mass of 208.98, and the heat and damage of radioactive decay are left out.

A powder pattern is how a laboratory would recognise the phase. The lines' places follow from the cell by Bragg's law, λ = 2d sin θ, and their strengths from the structure factor F = Σ f·exp(−2π² g·U·g)·exp(2πi g·r), summed over the atoms. Here g is the reciprocal vector of length 1/d, r an atom's place, U its tensor of mean square displacements, and f its scattering strength. For X-rays f starts at the atomic number and falls with sin θ/λ, and for neutrons it's a fixed length, which doesn't grow with the atomic number. Both come from standard tables for neutral, natural atoms. The wavelength is set to λ = 1.5406 Å (copper Kα₁) throughout.

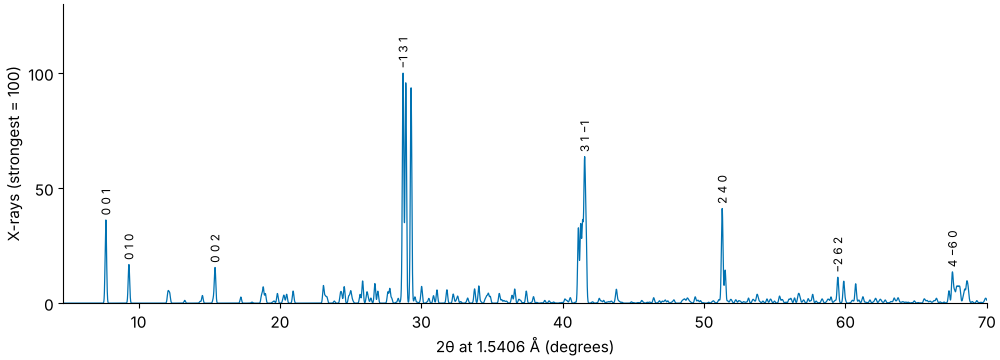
The calculated powder pattern of S192, for X-rays. Lines are given a full width of 0.12°, and some strong peaks are labelled, in the conventional cell of S192, by the reflection that adds the most at their top.

## Polymorph S192

DFT's static cell, in P1, has a = 7.463, b = 9.828 and c = 11.424 Å, with α = 90.6°, β = 90.3° and γ = 105.2°. The thermal strain comes from PET-MAD's phonons in twelve strained cells. To first order it is the elastic compliance times Σ E·γ/V, where E is a mode's energy with its zero-point part, γ its Grüneisen tensor and V the volume. At 300 K that gives 0.68%, 0.02% and 0.58% along a, b and c. The cell then has a = 7.513, b = 9.829 and c = 11.490 Å, with α = 90.0°, β = 90.7° and γ = 105.3°, which is 1.2% larger in volume. The fractional coordinates are left as DFT's.

### Thermal motion

An atom of mass m has U = Σ E·e·e*/(m·ω²), averaged over the mesh's wave vectors and summed over the branches, where E is a mode's energy with its zero-point part and e the atom's part of its eigenvector. These come from PET-MAD's harmonic phonons, on a mesh of 12×8×6. A finite mesh misses a little of the longest waves' motion. At 300 K the distinct sites have the following, in Å², with B = 8π²U for the mean.

| Element and Wyckoff letter | x | y | z | Least U | Middle | Greatest | Mean U | B |
| --- | --- | --- | --- | --- | --- | --- | --- | --- |
| P a | 0.5663 | 0.4812 | 0.6875 | 0.0086 | 0.0098 | 0.0117 | 0.0100 | 0.79 |
| P a | 0.7153 | 0.8724 | 0.5342 | 0.0091 | 0.0095 | 0.0137 | 0.0108 | 0.85 |
| P a | 0.8664 | 0.3307 | 0.3827 | 0.0088 | 0.0093 | 0.0114 | 0.0098 | 0.77 |
| P a | 0.7168 | 0.4012 | 0.0344 | 0.0096 | 0.0107 | 0.0109 | 0.0104 | 0.82 |
| P a | 0.1440 | 0.6801 | 0.6103 | 0.0086 | 0.0098 | 0.0110 | 0.0098 | 0.77 |
| P a | 0.4291 | 0.5375 | 0.3171 | 0.0091 | 0.0107 | 0.0111 | 0.0103 | 0.81 |
| Ca a | 0.7799 | 0.5927 | 0.4747 | 0.0087 | 0.0103 | 0.0113 | 0.0101 | 0.80 |
| Ca a | 0.2239 | 0.4142 | 0.5293 | 0.0089 | 0.0113 | 0.0126 | 0.0109 | 0.86 |
| Sm a | 0.6356 | 0.6586 | 0.1197 | 0.0083 | 0.0098 | 0.0117 | 0.0099 | 0.78 |
| Sm a | 0.3827 | 0.3375 | 0.8777 | 0.0090 | 0.0117 | 0.0126 | 0.0111 | 0.88 |
| Sm a | 0.9054 | 0.0572 | 0.3536 | 0.0083 | 0.0100 | 0.0142 | 0.0108 | 0.85 |
| Sm a | 0.9021 | 0.5330 | 0.8055 | 0.0082 | 0.0102 | 0.0128 | 0.0104 | 0.82 |
| Sm a | 0.3743 | 0.7988 | 0.4127 | 0.0082 | 0.0109 | 0.0129 | 0.0107 | 0.84 |
| Sm a | 0.5005 | 0.7446 | 0.7305 | 0.0080 | 0.0103 | 0.0117 | 0.0100 | 0.79 |
| Sm a | 0.7770 | 0.1314 | 0.9686 | 0.0092 | 0.0101 | 0.0102 | 0.0098 | 0.78 |
| Sm a | 0.0527 | 0.9352 | 0.6637 | 0.0085 | 0.0092 | 0.0134 | 0.0104 | 0.82 |
| Sm a | 0.0689 | 0.4616 | 0.1940 | 0.0081 | 0.0094 | 0.0134 | 0.0103 | 0.81 |
| Sm a | 0.5340 | 0.2831 | 0.2576 | 0.0088 | 0.0105 | 0.0134 | 0.0109 | 0.86 |
| Po a | 0.1493 | 0.1719 | 0.1108 | 0.0088 | 0.0107 | 0.0118 | 0.0105 | 0.83 |
| Po a | 0.2744 | 0.6168 | 0.9654 | 0.0077 | 0.0088 | 0.0148 | 0.0104 | 0.82 |
| Po a | 0.5540 | 0.9641 | 0.1806 | 0.0080 | 0.0098 | 0.0111 | 0.0097 | 0.76 |
| Po a | 0.4151 | 0.0301 | 0.8273 | 0.0085 | 0.0093 | 0.0286 | 0.0155 | 1.22 |
| Po a | 0.0117 | 0.7650 | 0.2517 | 0.0082 | 0.0085 | 0.0139 | 0.0102 | 0.80 |
| Po a | 0.9856 | 0.2440 | 0.7356 | 0.0091 | 0.0095 | 0.0156 | 0.0114 | 0.90 |
| Po a | 0.3136 | 0.1138 | 0.4734 | 0.0081 | 0.0094 | 0.0121 | 0.0098 | 0.78 |
| Po a | 0.8634 | 0.8306 | 0.9041 | 0.0079 | 0.0081 | 0.0129 | 0.0096 | 0.76 |

| T (K) | Mean U of P | Mean U of Ca | Mean U of Sm | Mean U of Po |
| --- | --- | --- | --- | --- |
| 0 | 0.0029 | 0.0028 | 0.0015 | 0.0013 |
| 100 | 0.0044 | 0.0043 | 0.0037 | 0.0038 |
| 200 | 0.0071 | 0.0073 | 0.0070 | 0.0073 |
| 300 | 0.0102 | 0.0105 | 0.0104 | 0.0109 |
| 400 | 0.0133 | 0.0138 | 0.0139 | 0.0145 |
| 600 | 0.0197 | 0.0205 | 0.0207 | 0.0217 |
| 900 | 0.0294 | 0.0306 | 0.0311 | 0.0325 |

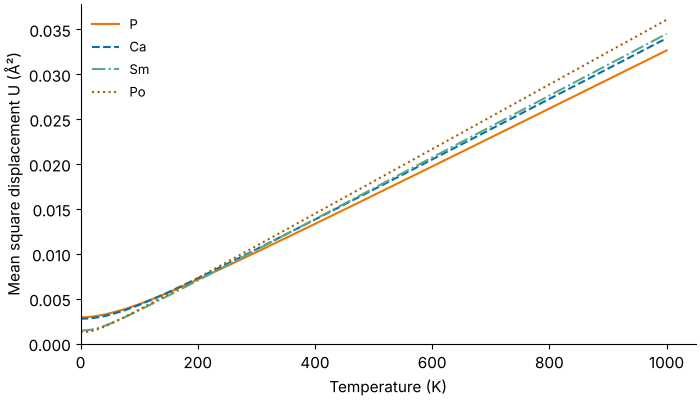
The harmonic mean square displacement along one direction in S192, averaged over directions and over each element's atoms. What remains at 0 K is zero-point motion.

### The strongest X-ray line, worked through

For −1 3 1, d = 3.1068 Å, so 2θ = 28.71° and sin θ/λ = 0.1609 per Å. Each element's sum is over its atoms in the calculated cell of 26, and holds their phases and thermal factors.

| Element | f (electrons) | Sum, real part | Imaginary part |
| --- | --- | --- | --- |
| P | 11.32 | −5.704 | −0.229 |
| Ca | 15.40 | −1.900 | −0.125 |
| Sm | 53.41 | −9.015 | −0.379 |
| Po | 74.16 | −7.739 | −0.555 |

Adding f times each sum gives |F| = 1151.1 electrons. The line's strength is |F|² times the number of equivalent reflections, 2, times the Lorentz and polarisation factor (1 + cos²2θ)/(sin²θ·cos θ) = 29.7.

### Lines

From 2θ = 3.1° to 70°, 152 distinct reflections reach 1% of the strongest for X-rays. These are the 150 strongest. Reflections that overlap are listed apart.

| h k l | d (Å) | 2θ (°) | Equivalents | X-ray F (electrons) | X-ray strength (strongest = 100) |
| --- | --- | --- | --- | --- | --- |
| 0 0 1 | 11.4890 | 7.69 | 2 | 184.9 | 38.4 |
| 0 1 0 | 9.4813 | 9.32 | 2 | 152.9 | 17.8 |
| 0 1 −1 | 7.3254 | 12.07 | 2 | 82.2 | 3.1 |
| 0 1 1 | 7.3001 | 12.11 | 2 | 78.5 | 2.8 |
| 1 0 0 | 7.2469 | 12.20 | 2 | 97.8 | 4.2 |
| 1 −1 0 | 6.6684 | 13.27 | 2 | 58.6 | 1.3 |
| 1 0 1 | 6.0959 | 14.52 | 2 | 106.3 | 3.5 |
| −1 1 1 | 5.7894 | 15.29 | 2 | 83.1 | 1.9 |
| 1 −1 1 | 5.7456 | 15.41 | 2 | 125.9 | 4.4 |
| 0 0 2 | 5.7445 | 15.41 | 2 | 208.8 | 12.0 |
| 1 1 0 | 5.1406 | 17.24 | 2 | 113.4 | 2.8 |
| 0 2 0 | 4.7407 | 18.70 | 2 | 137.7 | 3.5 |
| 1 1 −1 | 4.7109 | 18.82 | 2 | 199.3 | 7.3 |
| 1 1 1 | 4.6739 | 18.97 | 2 | 155.3 | 4.3 |
| 1 0 2 | 4.4752 | 19.82 | 2 | 164.7 | 4.5 |
| 0 2 −1 | 4.3877 | 20.22 | 2 | 97.5 | 1.5 |
| −1 1 2 | 4.3712 | 20.30 | 2 | 123.6 | 2.4 |
| 1 −1 2 | 4.3336 | 20.48 | 2 | 163.5 | 4.1 |
| −1 2 1 | 4.2411 | 20.93 | 2 | 189.0 | 5.2 |
| 1 1 −2 | 3.8510 | 23.08 | 2 | 259.0 | 8.0 |
| 0 0 3 | 3.8297 | 23.21 | 2 | 162.8 | 3.1 |
| 1 1 2 | 3.8108 | 23.32 | 2 | 153.4 | 2.8 |
| 0 2 −2 | 3.6627 | 24.28 | 2 | 191.7 | 4.0 |
| 0 2 2 | 3.6501 | 24.37 | 2 | 187.2 | 3.7 |
| 2 0 0 | 3.6234 | 24.55 | 2 | 269.0 | 7.6 |
| −1 2 2 | 3.5769 | 24.87 | 2 | 174.9 | 3.1 |
| 1 −2 2 | 3.5620 | 24.98 | 2 | 115.2 | 1.3 |
| 1 2 0 | 3.5603 | 24.99 | 2 | 116.5 | 1.4 |
| −2 1 1 | 3.5581 | 25.01 | 2 | 110.0 | 1.2 |
| 0 1 −3 | 3.5553 | 25.03 | 2 | 129.6 | 1.7 |
| 0 1 3 | 3.5466 | 25.09 | 2 | 124.0 | 1.5 |
| 2 0 −1 | 3.4678 | 25.67 | 2 | 205.9 | 4.1 |
| 2 0 1 | 3.4436 | 25.85 | 2 | 329.5 | 10.2 |
| 1 2 −1 | 3.4091 | 26.12 | 2 | 125.6 | 1.5 |
| 1 0 −3 | 3.4031 | 26.16 | 2 | 203.3 | 3.8 |
| 1 2 1 | 3.3925 | 26.25 | 2 | 144.8 | 1.9 |
| 1 0 3 | 3.3690 | 26.43 | 2 | 161.1 | 2.3 |
| 2 −2 0 | 3.3342 | 26.72 | 2 | 217.7 | 4.2 |
| −1 1 3 | 3.3336 | 26.72 | 2 | 235.9 | 4.9 |
| 1 −1 3 | 3.3085 | 26.93 | 2 | 253.1 | 5.5 |
| 1 −3 0 | 3.2254 | 27.63 | 2 | 248.8 | 5.1 |
| −2 2 1 | 3.2096 | 27.77 | 2 | 286.2 | 6.6 |
| 2 −2 1 | 3.1946 | 27.91 | 2 | 166.6 | 2.2 |
| −2 1 2 | 3.1435 | 28.37 | 2 | 169.1 | 2.2 |
| 2 1 0 | 3.1213 | 28.58 | 2 | 134.2 | 1.4 |
| 2 −1 2 | 3.1116 | 28.67 | 2 | 161.8 | 2.0 |
| −1 3 1 | 3.1068 | 28.71 | 2 | 1151.1 | 100.0 |
| 1 −3 1 | 3.1039 | 28.74 | 2 | 270.3 | 5.5 |
| 1 1 −3 | 3.0868 | 28.90 | 2 | 1156.2 | 99.5 |
| 2 0 −2 | 3.0817 | 28.95 | 2 | 215.4 | 3.4 |
| 1 1 3 | 3.0557 | 29.20 | 2 | 158.4 | 1.8 |
| 0 3 −1 | 3.0500 | 29.26 | 2 | 174.7 | 2.2 |
| 2 0 2 | 3.0480 | 29.28 | 2 | 1149.1 | 95.6 |
| 0 3 1 | 3.0445 | 29.31 | 2 | 139.9 | 1.4 |
| 2 1 −1 | 3.0210 | 29.54 | 2 | 197.8 | 2.8 |
| 0 2 3 | 2.9739 | 30.02 | 2 | 334.5 | 7.7 |
| 1 −2 3 | 2.9253 | 30.53 | 2 | 182.3 | 2.2 |
| −2 2 2 | 2.8947 | 30.87 | 2 | 231.1 | 3.5 |
| 2 −2 2 | 2.8728 | 31.11 | 2 | 197.2 | 2.5 |
| 0 0 4 | 2.8722 | 31.11 | 2 | 239.5 | 3.6 |
| 1 −3 2 | 2.8102 | 31.82 | 2 | 304.7 | 5.6 |
| 0 3 −2 | 2.7732 | 32.25 | 2 | 247.1 | 3.6 |
| 0 1 4 | 2.7462 | 32.58 | 2 | 224.0 | 2.9 |
| 2 −3 1 | 2.6901 | 33.28 | 2 | 199.8 | 2.2 |
| 1 3 0 | 2.6520 | 33.77 | 2 | 345.7 | 6.4 |
| 1 −1 4 | 2.6296 | 34.07 | 2 | 389.8 | 7.9 |
| 1 2 3 | 2.5964 | 34.52 | 2 | 184.0 | 1.7 |
| 1 3 −1 | 2.5882 | 34.63 | 2 | 245.9 | 3.0 |
| 1 3 1 | 2.5798 | 34.75 | 2 | 293.5 | 4.3 |
| 2 2 0 | 2.5703 | 34.88 | 2 | 245.9 | 3.0 |
| −2 2 3 | 2.5256 | 35.52 | 2 | 304.7 | 4.4 |
| 2 2 −1 | 2.5139 | 35.69 | 2 | 180.0 | 1.5 |
| 1 −3 3 | 2.4648 | 36.42 | 2 | 273.3 | 3.4 |
| −3 1 1 | 2.4527 | 36.61 | 2 | 285.8 | 3.6 |
| 0 2 4 | 2.4527 | 36.61 | 2 | 253.2 | 2.9 |
| 1 3 2 | 2.4010 | 37.43 | 2 | 357.1 | 5.4 |
| 3 0 −1 | 2.3698 | 37.94 | 2 | 191.9 | 1.5 |
| 0 4 −1 | 2.3231 | 38.73 | 2 | 172.5 | 1.2 |
| −3 1 2 | 2.3055 | 39.04 | 2 | 164.5 | 1.0 |
| −3 2 2 | 2.2439 | 40.15 | 2 | 216.8 | 1.7 |
| 3 −3 0 | 2.2228 | 40.55 | 2 | 241.7 | 2.1 |
| 0 4 −2 | 2.1939 | 41.11 | 2 | 999.5 | 34.5 |
| −2 2 4 | 2.1856 | 41.27 | 2 | 993.6 | 33.8 |
| 3 −3 1 | 2.1788 | 41.41 | 2 | 1007.6 | 34.5 |
| 1 3 3 | 2.1727 | 41.53 | 2 | 972.1 | 31.9 |
| 3 1 −1 | 2.1710 | 41.56 | 2 | 1004.0 | 33.9 |
| 1 −1 5 | 2.1666 | 41.65 | 2 | 983.9 | 32.4 |
| 2 3 0 | 2.1207 | 42.60 | 2 | 222.7 | 1.6 |
| 2 −4 2 | 2.1144 | 42.73 | 2 | 181.1 | 1.0 |
| 3 1 −2 | 2.0675 | 43.75 | 2 | 203.6 | 1.2 |
| 0 2 5 | 2.0649 | 43.81 | 2 | 408.2 | 5.0 |
| 2 −3 4 | 1.9881 | 45.59 | 2 | 211.4 | 1.2 |
| 2 −4 3 | 1.9541 | 46.43 | 2 | 286.7 | 2.2 |
| −3 1 4 | 1.8986 | 47.87 | 2 | 208.6 | 1.1 |
| −1 1 6 | 1.8447 | 49.36 | 2 | 251.6 | 1.4 |
| 0 4 −4 | 1.8314 | 49.75 | 2 | 226.0 | 1.1 |
| 2 −4 4 | 1.7810 | 51.25 | 2 | 885.5 | 16.4 |
| 2 4 0 | 1.7801 | 51.28 | 2 | 870.5 | 15.9 |
| −4 2 2 | 1.7790 | 51.31 | 2 | 894.9 | 16.7 |
| 0 2 6 | 1.7733 | 51.49 | 2 | 847.6 | 14.9 |
| 2 4 −1 | 1.7615 | 51.86 | 2 | 233.2 | 1.1 |
| 1 3 −5 | 1.7430 | 52.45 | 2 | 236.5 | 1.1 |
| 2 2 −5 | 1.7221 | 53.14 | 2 | 255.8 | 1.3 |
| 4 0 2 | 1.7218 | 53.15 | 2 | 237.3 | 1.1 |
| 2 4 −2 | 1.7045 | 53.73 | 2 | 246.7 | 1.1 |
| 2 2 5 | 1.7041 | 53.75 | 2 | 291.4 | 1.6 |
| 2 0 −6 | 1.7016 | 53.83 | 2 | 253.0 | 1.2 |
| −3 5 2 | 1.6586 | 55.35 | 2 | 395.6 | 2.8 |
| 0 4 −5 | 1.6528 | 55.56 | 2 | 255.0 | 1.1 |
| 3 3 2 | 1.6373 | 56.13 | 2 | 295.8 | 1.5 |
| 4 0 3 | 1.6300 | 56.40 | 2 | 374.7 | 2.4 |
| −1 5 4 | 1.6220 | 56.71 | 2 | 431.6 | 3.1 |
| 2 4 −3 | 1.6196 | 56.80 | 2 | 282.9 | 1.3 |
| 2 −6 0 | 1.6127 | 57.06 | 2 | 253.2 | 1.1 |
| −4 4 2 | 1.6048 | 57.37 | 2 | 255.4 | 1.1 |
| 3 1 −5 | 1.6009 | 57.53 | 2 | 257.4 | 1.1 |
| −2 6 1 | 1.5974 | 57.66 | 2 | 258.9 | 1.1 |
| 2 −6 1 | 1.5966 | 57.69 | 2 | 393.3 | 2.5 |
| 3 3 −3 | 1.5703 | 58.75 | 2 | 269.4 | 1.1 |
| 1 1 −7 | 1.5683 | 58.83 | 2 | 274.6 | 1.2 |
| 0 6 1 | 1.5647 | 58.98 | 2 | 426.6 | 2.8 |
| −2 6 2 | 1.5534 | 59.46 | 2 | 774.0 | 9.0 |
| 0 2 −7 | 1.5527 | 59.49 | 2 | 352.1 | 1.9 |
| 2 2 −6 | 1.5434 | 59.88 | 2 | 789.5 | 9.2 |
| 4 0 −4 | 1.5409 | 59.99 | 2 | 290.8 | 1.2 |
| −3 1 6 | 1.5298 | 60.47 | 2 | 280.3 | 1.1 |
| 4 0 4 | 1.5240 | 60.72 | 2 | 771.4 | 8.5 |
| 3 −1 6 | 1.5126 | 61.23 | 2 | 418.9 | 2.5 |
| 0 4 −6 | 1.4921 | 62.16 | 2 | 286.7 | 1.1 |
| −3 5 4 | 1.4853 | 62.48 | 2 | 284.1 | 1.1 |
| 3 3 4 | 1.4648 | 63.46 | 2 | 381.4 | 1.9 |
| 0 6 3 | 1.4589 | 63.74 | 2 | 314.5 | 1.3 |
| 5 −3 2 | 1.4230 | 65.55 | 2 | 300.2 | 1.1 |
| −1 1 8 | 1.4065 | 66.42 | 2 | 360.8 | 1.5 |
| 1 −7 1 | 1.3897 | 67.32 | 2 | 700.1 | 5.6 |
| 4 −6 0 | 1.3856 | 67.55 | 2 | 717.8 | 5.8 |
| −3 5 5 | 1.3855 | 67.56 | 2 | 700.0 | 5.6 |
| 1 5 −5 | 1.3843 | 67.62 | 2 | 711.5 | 5.7 |
| 0 6 4 | 1.3825 | 67.72 | 2 | 668.5 | 5.0 |
| −3 1 7 | 1.3801 | 67.85 | 2 | 709.6 | 5.7 |
| 4 2 −4 | 1.3781 | 67.97 | 2 | 720.1 | 5.8 |
| 2 2 7 | 1.3767 | 68.04 | 2 | 422.0 | 2.0 |
| 0 2 −8 | 1.3758 | 68.10 | 2 | 691.1 | 5.3 |
| −1 5 6 | 1.3714 | 68.34 | 2 | 341.3 | 1.3 |
| 5 −3 3 | 1.3698 | 68.44 | 2 | 715.9 | 5.7 |
| 5 1 1 | 1.3676 | 68.56 | 2 | 707.4 | 5.5 |
| 3 3 5 | 1.3667 | 68.61 | 2 | 666.8 | 4.9 |
| 3 −1 7 | 1.3654 | 68.69 | 2 | 678.9 | 5.0 |
| −4 4 5 | 1.3550 | 69.29 | 2 | 320.7 | 1.1 |
| 4 −4 5 | 1.3438 | 69.95 | 2 | 331.0 | 1.2 |

## Limits

Texture, absorption, anomalous scattering and diffuse scattering are left out. For these phonons DFT's structure of S192 was relaxed afresh in PET-MAD, which changed it by −8.8% in volume and up to 0.17 Å in an atom's place. Only the thermal motion and expansion come from the result, which can differ from the search's structure too. No separate long-range electric term is added to the phonons, so the splitting of longitudinal from transverse optical modes is missing at Γ and rough near it. No neutron scattering length is tabulated for Po in pymatgen, so there is no neutron pattern.
